# Charges and bonding: KSe5Br3N4O3, polymorph S44

The nominal charges in KSe5Br3N4O3 are K +1, Se +4, Br -1, N -3 and O -2.

It is one ordered structure, in space group P1.

Bader's analysis divides space at the surfaces across which the electron density has no gradient, so that each nucleus has a basin. The basins were found in the density of all electrons, rebuilt from the projector-augmented waves, with the weights of Yu and Trinkle in critic2. The smooth valence density was then added up in them, since a grid can't resolve the cusps at the nuclei.

The cell has 32 atoms, and these vectors in Å, which fix the axes x, y and z and all fractional coordinates: a₁ = (6.6420, -0.0060, -0.0338); a₂ = (3.1699, 9.6948, -0.0597); a₃ = (1.7856, 3.2053, 12.7149). The density is that of r²SCAN+rVV10 in VASP at 600 eV, on a 3×2×2 mesh of k-points, and is tabulated on a grid of 96×150×192 points.

```
       N       E                     dE             d eps       ncg     rms          rms(c)
DAV:   1    -0.357187417383E+03   -0.35719E+03   -0.41440E+00  2608   0.128E+01    0.166E+00
DAV:   2    -0.357148766593E+03    0.38651E-01   -0.53778E-01  3056   0.442E+00    0.961E-01
DAV:   3    -0.357145293506E+03    0.34731E-02   -0.90506E-02  3016   0.127E+00    0.703E-01
DAV:   4    -0.357141749394E+03    0.35441E-02   -0.23672E-02  3520   0.121E+00    0.311E-01
DAV:   5    -0.357139215647E+03    0.25337E-02   -0.10713E-02  3256   0.606E-01    0.161E-01
DAV:   6    -0.357139071302E+03    0.14434E-03   -0.41367E-03  3264   0.305E-01    0.915E-02
DAV:   7    -0.357138680196E+03    0.39111E-03   -0.57650E-04  3096   0.155E-01    0.401E-02
DAV:   8    -0.357138490336E+03    0.18986E-03   -0.34840E-04  2840   0.947E-02    0.284E-02
DAV:   9    -0.357138456895E+03    0.33441E-04   -0.23602E-04  3160   0.700E-02    0.168E-02
DAV:  10    -0.357138464458E+03   -0.75631E-05   -0.81512E-05  2816   0.384E-02
   1 F= -.35713846E+03 E0= -.35713846E+03  d E =-.126066E-31
```

This is critic2's table, with the atoms in order of atomic number. Volumes are in bohr³, each of 0.14818 Å³. The last column has the valence electrons in each basin, and the columns cp, ncp and mult, which label the sites, aren't used. Nor are Pop and Lap, the sums of the whole density and its Laplacian, which the cusps spoil.

```
* Integrated atomic properties
# Integrable properties 1 to 4
# Id   cp   ncp   Name  Z   mult     Volume            Pop             Lap          electrons
  1    1    1      N    7   --   1.26979891E+02  6.98349558E+00  1.31007790E-01  5.00278609E+00
  2    2    2      N    7   --   1.26969666E+02  7.06485468E+00 -3.10666362E-01  5.03559155E+00
  3    3    3      N    7   --   1.39979129E+02  6.96819501E+00 -1.43330333E-02  4.98906044E+00
  4    4    4      N    7   --   1.31637554E+02  7.05539784E+00  1.88255091E-01  5.02924341E+00
  5    5    5      N    7   --   1.44860843E+02  7.01920750E+00  7.93477706E-01  5.04352409E+00
  6    6    6      N    7   --   1.38530233E+02  7.08204623E+00 -7.02031950E-02  5.04011260E+00
  7    7    7      N    7   --   1.46026697E+02  6.99086436E+00 -1.14039581E-01  4.97748512E+00
  8    8    8      N    7   --   1.32565342E+02  7.01104383E+00 -1.61596793E-01  4.97827964E+00
  9    9    9      O    8   --   1.19747257E+02  9.03953741E+00  2.33336895E+00  7.03595036E+00
  10   10   10     O    8   --   1.28310129E+02  8.97539740E+00  4.64257663E-01  7.00208876E+00
  11   11   11     O    8   --   1.36001084E+02  9.04875383E+00 -9.99848483E-01  7.03913323E+00
  12   12   12     O    8   --   1.06613927E+02  9.04156907E+00  9.18926012E+00  7.06074812E+00
  13   13   13     O    8   --   1.34469677E+02  9.14314799E+00 -3.81288310E-01  7.07977372E+00
  14   14   14     O    8   --   1.06361884E+02  9.00770723E+00  4.91741663E-01  6.98103064E+00
  15   15   15     K    19  --   1.42130105E+02  1.78153159E+01 -3.17139084E-01  8.11800731E+00
  16   16   16     K    19  --   1.28216015E+02  1.85590920E+01 -5.71301352E-01  8.13144776E+00
  17   17   17     Se   34  --   2.13829147E+02  3.39943436E+01  1.86500368E-01  6.02451107E+00
  18   18   18     Se   34  --   1.35582847E+02  3.11352317E+01  6.41541571E-01  4.26252019E+00
  19   19   19     Se   34  --   2.12729292E+02  3.35272483E+01 -4.52068435E-01  5.90637395E+00
  20   20   20     Se   34  --   2.10789100E+02  3.24536525E+01 -1.14034134E+00  5.76720474E+00
  21   21   21     Se   34  --   1.18315615E+02  3.14220031E+01 -9.08026421E-01  4.75356119E+00
  22   22   22     Se   34  --   2.15544539E+02  3.32732784E+01  1.43993808E+00  6.04240810E+00
  23   23   23     Se   34  --   1.33640966E+02  3.62598756E+01  5.12184487E-01  4.22828608E+00
  24   24   24     Se   34  --   2.05830080E+02  3.24061447E+01 -7.15215832E-01  5.92164748E+00
  25   25   25     Se   34  --   2.02877633E+02  3.61385772E+01  4.47648901E-01  5.79083487E+00
  26   26   26     Se   34  --   1.17765026E+02  3.14118310E+01 -1.18947622E-01  4.78330182E+00
  27   27   27     Br   35  --   2.94378696E+02  3.49336531E+01 -1.95252133E+00  7.44832863E+00
  28   28   28     Br   35  --   2.74069295E+02  3.37121331E+01 -6.01413069E-02  7.23833015E+00
  29   29   29     Br   35  --   2.84595780E+02  4.53514253E+01 -9.32776731E+00  7.46509938E+00
  30   30   30     Br   35  --   2.66262626E+02  3.37448035E+01  5.12693845E-01  7.29984927E+00
  31   31   31     Br   35  --   3.15123931E+02  3.38679705E+01 -4.83351972E-02  7.22610659E+00
  32   32   32     Br   35  --   2.46301138E+02  3.41000783E+01  3.31904749E-01  7.29737281E+00
------------------------------------------------------------------------------------------------
  Sum                            5.53703514E+03  6.94537876E+02  1.58090763E-11  1.95999999E+02
```

critic2 took 10.1 s, reading the grids included, with 16 threads (AMD EPYC).

The basins hold 196.000 of the cell's 196 valence electrons, and fill 820.50 of its 820.50 Å³. An atom's charge is the valence count that the calculation gives it, less the electrons N in its basin. Its radius is that of a sphere of the basin's volume.

| Site | Atoms | Fractional position | Valence | N | Charge (e) | Volume (Å³) | Radius (Å) |
| --- | --- | --- | --- | --- | --- | --- | --- |
| K1 | 1 | 0.111 0.198 0.646 | 9 | 8.118 | +0.882 | 21.06 | 1.71 |
| K2 | 1 | 0.430 0.805 0.635 | 9 | 8.131 | +0.869 | 19.00 | 1.66 |
| Se1 | 1 | 0.081 0.360 0.869 | 6 | 6.024 | -0.024 | 31.69 | 1.96 |
| Se2 | 1 | 0.347 0.514 0.543 | 6 | 4.263 | +1.737 | 20.09 | 1.69 |
| Se3 | 1 | 0.897 0.416 0.020 | 6 | 5.906 | +0.094 | 31.52 | 1.96 |
| Se4 | 1 | 0.546 0.458 0.989 | 6 | 5.767 | +0.233 | 31.24 | 1.95 |
| Se5 | 1 | 0.628 0.936 0.812 | 6 | 4.754 | +1.246 | 17.53 | 1.61 |
| Se6 | 1 | 0.577 0.832 0.999 | 6 | 6.042 | -0.042 | 31.94 | 1.97 |
| Se7 | 1 | 0.905 0.948 0.520 | 6 | 4.228 | +1.772 | 19.80 | 1.68 |
| Se8 | 1 | 0.287 0.008 0.045 | 6 | 5.922 | +0.078 | 30.50 | 1.94 |
| Se9 | 1 | 0.997 0.934 0.036 | 6 | 5.791 | +0.209 | 30.06 | 1.93 |
| Se10 | 1 | 0.942 0.599 0.758 | 6 | 4.783 | +1.217 | 17.45 | 1.61 |
| Br1 | 1 | 0.602 0.180 0.488 | 7 | 7.448 | -0.448 | 43.62 | 2.18 |
| Br2 | 1 | 0.453 0.267 0.112 | 7 | 7.238 | -0.238 | 40.61 | 2.13 |
| Br3 | 1 | 0.729 0.501 0.588 | 7 | 7.465 | -0.465 | 42.17 | 2.16 |
| Br4 | 1 | 0.684 0.157 0.825 | 7 | 7.300 | -0.300 | 39.46 | 2.11 |
| Br5 | 1 | 0.027 0.742 0.186 | 7 | 7.226 | -0.226 | 46.70 | 2.23 |
| Br6 | 1 | 0.127 0.716 0.842 | 7 | 7.297 | -0.297 | 36.50 | 2.06 |
| N1 | 1 | 0.911 0.080 0.262 | 5 | 5.003 | -0.003 | 18.82 | 1.65 |
| N2 | 1 | 0.101 0.340 0.411 | 5 | 5.036 | -0.036 | 18.82 | 1.65 |
| N3 | 1 | 0.098 0.403 0.329 | 5 | 4.989 | +0.011 | 20.74 | 1.70 |
| N4 | 1 | 0.023 0.140 0.259 | 5 | 5.029 | -0.029 | 19.51 | 1.67 |
| N5 | 1 | 0.549 0.564 0.295 | 5 | 5.043 | -0.043 | 21.47 | 1.72 |
| N6 | 1 | 0.520 0.886 0.397 | 5 | 5.040 | -0.040 | 20.53 | 1.70 |
| N7 | 1 | 0.507 0.914 0.311 | 5 | 4.978 | +0.022 | 21.64 | 1.73 |
| N8 | 1 | 0.644 0.514 0.233 | 5 | 4.978 | +0.022 | 19.64 | 1.67 |
| O1 | 1 | 0.260 0.416 0.649 | 6 | 7.036 | -1.036 | 17.74 | 1.62 |
| O2 | 1 | 0.388 0.989 0.769 | 6 | 7.002 | -1.002 | 19.01 | 1.66 |
| O3 | 1 | 0.229 0.681 0.544 | 6 | 7.039 | -1.039 | 20.15 | 1.69 |
| O4 | 1 | 0.794 0.858 0.622 | 6 | 7.061 | -1.061 | 15.80 | 1.56 |
| O5 | 1 | 0.081 0.000 0.564 | 6 | 7.080 | -1.080 | 19.93 | 1.68 |
| O6 | 1 | 0.702 0.654 0.812 | 6 | 6.981 | -0.981 | 15.76 | 1.56 |

For an error bar the charges were found again in r²SCAN with lighter settings: 500 eV, a 2×2×1 mesh, a grid of 80×120×160 points and no rVV10.

```
* Integrated atomic properties
# Integrable properties 1 to 4
# Id   cp   ncp   Name  Z   mult     Volume            Pop             Lap          electrons
  1    1    1      N    7   --   1.27698457E+02  7.03834936E+00  1.25645223E+00  5.04600434E+00
  2    2    2      N    7   --   1.27111285E+02  7.08009807E+00 -7.84319060E-02  5.03521058E+00
  3    3    3      N    7   --   1.39862543E+02  6.97864015E+00 -1.01265536E-01  4.98905092E+00
  4    4    4      N    7   --   1.31053040E+02  6.96782889E+00  1.71259967E-01  4.98514122E+00
  5    5    5      N    7   --   1.44638802E+02  7.01215257E+00  8.60346265E-02  5.00102050E+00
  6    6    6      N    7   --   1.38593996E+02  6.98547819E+00  2.21890574E-02  5.03759811E+00
  7    7    7      N    7   --   1.46083027E+02  6.94530063E+00 -7.47914744E-02  4.97937616E+00
  8    8    8      N    7   --   1.33171709E+02  6.97157588E+00 -7.40823920E-01  5.01990770E+00
  9    9    9      O    8   --   1.19755466E+02  9.15233011E+00 -4.25511114E-01  7.03487845E+00
  10   10   10     O    8   --   1.28301475E+02  9.14081464E+00 -1.65805673E-02  7.00095250E+00
  11   11   11     O    8   --   1.35384970E+02  9.08161446E+00 -7.66251332E-01  7.03583958E+00
  12   12   12     O    8   --   1.06437886E+02  9.00246279E+00  1.06409492E+00  7.05825235E+00
  13   13   13     O    8   --   1.34127134E+02  9.07372906E+00 -6.16796131E-01  7.07820015E+00
  14   14   14     O    8   --   1.06262138E+02  8.98026709E+00 -8.41013486E-01  6.97866950E+00
  15   15   15     K    19  --   1.42189290E+02  1.79662328E+01  8.33363558E-01  8.11724793E+00
  16   16   16     K    19  --   1.28490591E+02  1.71517951E+01 -1.91973199E+00  8.13152718E+00
  17   17   17     Se   34  --   2.13733749E+02  3.26394215E+01  3.77191369E-01  6.02454960E+00
  18   18   18     Se   34  --   1.36078689E+02  3.07862673E+01 -3.05402183E-01  4.26766865E+00
  19   19   19     Se   34  --   2.12808347E+02  3.42868078E+01 -1.47063775E-01  5.90674275E+00
  20   20   20     Se   34  --   2.10716134E+02  3.33220292E+01 -9.76870807E-01  5.76797122E+00
  21   21   21     Se   34  --   1.18274887E+02  3.14838447E+01 -8.22055956E-01  4.75535365E+00
  22   22   22     Se   34  --   2.15543498E+02  3.80506998E+01  1.72024484E+00  6.04393401E+00
  23   23   23     Se   34  --   1.33818561E+02  3.10646171E+01  3.47118037E-02  4.23234689E+00
  24   24   24     Se   34  --   2.05669713E+02  5.00670785E+01 -8.02325048E+00  5.92142345E+00
  25   25   25     Se   34  --   2.02924248E+02  3.49446837E+01  5.87302684E-01  5.78850739E+00
  26   26   26     Se   34  --   1.17799758E+02  3.13402700E+01 -3.32430200E-01  4.78386714E+00
  27   27   27     Br   35  --   2.94228111E+02  3.43989636E+01 -9.35177766E-01  7.44933039E+00
  28   28   28     Br   35  --   2.74259965E+02  3.95235084E+01  7.21343699E+00  7.23931831E+00
  29   29   29     Br   35  --   2.84550713E+02  3.47098593E+01 -1.19869053E+00  7.46618464E+00
  30   30   30     Br   35  --   2.66172865E+02  3.50986554E+01  6.16923021E+00  7.30075640E+00
  31   31   31     Br   35  --   3.14748585E+02  3.81808004E+01 -1.17202803E+00  7.22537689E+00
  32   32   32     Br   35  --   2.46294869E+02  3.49472430E+01 -1.32549071E-01  7.29756911E+00
  33    --   --    ??   --  --   2.50642429E-01  2.24127134E-04  9.12040039E-02  2.24393125E-04
------------------------------------------------------------------------------------------------
  Sum                            5.53703514E+03  7.10373644E+02  7.53645757E-12  1.96000002E+02
```

critic2 took 5.7 s, reading the grids included, with 16 threads (AMD EPYC).

Then they were found with those settings in the hybrid HSE06.

```
       N       E                     dE             d eps       ncg     rms          rms(c)
DAV:   1    -0.202322350580E+03   -0.20232E+03   -0.27910E+00  1032   0.727E+00    0.132E+00
DAV:   2    -0.202382703382E+03   -0.60353E-01   -0.41917E-01  1588   0.293E+00    0.123E+00
DAV:   3    -0.202377426813E+03    0.52766E-02   -0.27708E-02  1464   0.667E-01    0.943E-01
DAV:   4    -0.202373730861E+03    0.36960E-02   -0.99329E-03  1428   0.347E-01    0.725E-01
DAV:   5    -0.202372100017E+03    0.16308E-02   -0.24953E-03  1024   0.208E-01    0.542E-01
DAV:   6    -0.202371174315E+03    0.92570E-03   -0.86883E-04   656   0.197E-01    0.403E-01
DAV:   7    -0.202370721168E+03    0.45315E-03   -0.85319E-04   652   0.165E-01    0.297E-01
DAV:   8    -0.202370519740E+03    0.20143E-03   -0.62741E-04   624   0.192E-01    0.221E-01
DAV:   9    -0.202370436527E+03    0.83213E-04   -0.58495E-04   624   0.155E-01    0.163E-01
DAV:  10    -0.202370413726E+03    0.22801E-04   -0.45555E-04   616   0.166E-01    0.121E-01
DAV:  11    -0.202370416284E+03   -0.25583E-05   -0.36991E-04   588   0.129E-01    0.876E-02
DAV:  12    -0.202370427255E+03   -0.10971E-04   -0.26965E-04   540   0.131E-01    0.648E-02
DAV:  13    -0.202370439031E+03   -0.11776E-04   -0.20245E-04   528   0.978E-02    0.460E-02
DAV:  14    -0.202370448765E+03   -0.97333E-05   -0.14256E-04   528   0.963E-02
   1 F= -.20237045E+03 E0= -.20237045E+03  d E =-.949111E-13
```

```
* Integrated atomic properties
# Integrable properties 1 to 4
# Id   cp   ncp   Name  Z   mult     Volume            Pop             Lap          electrons
  1    1    1      N    7   --   1.27691324E+02  7.03604466E+00  1.26825415E+00  5.04394681E+00
  2    2    2      N    7   --   1.27327346E+02  7.07852016E+00 -7.87605566E-02  5.03362974E+00
  3    3    3      N    7   --   1.39995356E+02  6.97874734E+00 -1.25145891E-01  4.98943720E+00
  4    4    4      N    7   --   1.31140811E+02  6.96900637E+00  1.30591376E-01  4.98656394E+00
  5    5    5      N    7   --   1.44884353E+02  7.01302542E+00  1.08876219E-01  5.00255832E+00
  6    6    6      N    7   --   1.38926027E+02  6.98372633E+00 -1.88270245E-02  5.03576876E+00
  7    7    7      N    7   --   1.46477311E+02  6.94643822E+00 -3.34707393E-01  4.98065701E+00
  8    8    8      N    7   --   1.33390198E+02  6.97053277E+00 -7.50177649E-01  5.01949960E+00
  9    9    9      O    8   --   1.20469087E+02  9.17802659E+00 -4.78506326E-01  7.05993872E+00
  10   10   10     O    8   --   1.29058149E+02  9.16610696E+00  1.18717398E-01  7.02618178E+00
  11   11   11     O    8   --   1.36295526E+02  9.10629277E+00 -8.23661793E-01  7.05987064E+00
  12   12   12     O    8   --   1.06956167E+02  9.02780376E+00  1.09558466E+00  7.08274710E+00
  13   13   13     O    8   --   1.34517558E+02  9.09416401E+00 -6.03390361E-01  7.09769914E+00
  14   14   14     O    8   --   1.07029426E+02  9.01215426E+00 -8.11186936E-01  7.01021568E+00
  15   15   15     K    19  --   1.42206597E+02  1.79655299E+01  8.17719903E-01  8.11595157E+00
  16   16   16     K    19  --   1.28405754E+02  1.71504448E+01 -1.92842785E+00  8.12955390E+00
  17   17   17     Se   34  --   2.13588361E+02  3.26327317E+01  3.39334449E-01  6.01794152E+00
  18   18   18     Se   34  --   1.34141886E+02  3.07367158E+01 -2.26703123E-01  4.21818232E+00
  19   19   19     Se   34  --   2.13087547E+02  3.42898479E+01 -1.34207708E-01  5.91004921E+00
  20   20   20     Se   34  --   2.10354384E+02  3.33090468E+01 -9.90336844E-01  5.75560044E+00
  21   21   21     Se   34  --   1.17356999E+02  3.14481451E+01 -3.80311587E-01  4.72000528E+00
  22   22   22     Se   34  --   2.15120032E+02  3.80420848E+01  2.03586206E+00  6.03575553E+00
  23   23   23     Se   34  --   1.32320912E+02  3.10189850E+01  5.02448420E-03  4.18651433E+00
  24   24   24     Se   34  --   2.05739475E+02  5.00689768E+01 -7.72549160E+00  5.92369322E+00
  25   25   25     Se   34  --   2.02593341E+02  3.49345687E+01  9.53053507E-01  5.77902012E+00
  26   26   26     Se   34  --   1.16850535E+02  3.13033598E+01 -3.48738616E-01  4.74721626E+00
  27   27   27     Br   35  --   2.94172257E+02  3.44103445E+01 -9.16616192E-01  7.45926638E+00
  28   28   28     Br   35  --   2.74440129E+02  3.95350056E+01  6.44317757E+00  7.25145599E+00
  29   29   29     Br   35  --   2.84997743E+02  3.47252893E+01 -1.17545024E+00  7.48063585E+00
  30   30   30     Br   35  --   2.66275831E+02  3.51043880E+01  5.78443554E+00  7.30673822E+00
  31   31   31     Br   35  --   3.14761191E+02  3.81874421E+01 -1.02581834E+00  7.23347606E+00
  32   32   32     Br   35  --   2.46217557E+02  3.49496328E+01 -3.16779572E-01  7.30003091E+00
  33    --   --    ??   --  --   2.45970021E-01  1.99770653E-04  9.26143048E-02  2.00496207E-04
------------------------------------------------------------------------------------------------
  Sum                            5.53703514E+03  7.10373329E+02 -4.05342426E-13  1.96000002E+02
```

The error bar is the root of the sum of the squares of the two changes in each element's mean. It covers the settings and the choice between these two functionals, and not the choice of how to divide space.

| Element | First run (e) | Lighter settings (e) | HSE06 (e) | ± |
| --- | --- | --- | --- | --- |
| K | +0.875 | +0.876 | +0.877 | 0.002 |
| Se | +0.652 | +0.651 | +0.671 | 0.020 |
| Br | -0.329 | -0.330 | -0.339 | 0.009 |
| N | -0.012 | -0.012 | -0.012 | 0.000 |
| O | -1.033 | -1.031 | -1.056 | 0.025 |

Hirshfeld's rule divides space otherwise. It shares the density at each point among the atoms in proportion to their free, neutral densities, and usually gives smaller charges. Here it was applied to the smooth valence density of the first run.

```
* Integrated atomic properties
# Integrable properties 1 to 4
# Id   cp   ncp   Name  Z   mult     Volume            Pop             Lap          electrons
  1    1    1      N    7   --   1.28246637E+02  6.99036816E+00 -5.90058742E-02  5.00942119E+00
  2    2    2      N    7   --   1.22920258E+02  7.01756075E+00 -1.75266514E-01  4.98833617E+00
  3    3    3      N    7   --   1.39945339E+02  6.97016083E+00 -3.92139900E-02  4.99096011E+00
  4    4    4      N    7   --   1.28376151E+02  7.03495519E+00 -8.00155803E-02  5.00862043E+00
  5    5    5      N    7   --   1.42526544E+02  6.98109351E+00 -6.93132959E-02  5.00523802E+00
  6    6    6      N    7   --   1.30700858E+02  7.02222511E+00 -1.86507385E-01  4.98035065E+00
  7    7    7      N    7   --   1.46751916E+02  7.00061419E+00 -3.01251265E-02  4.98721768E+00
  8    8    8      N    7   --   1.34163604E+02  7.03113927E+00 -6.63633022E-02  4.99824270E+00
  9    9    9      O    8   --   8.08350812E+01  8.30847568E+00 -1.75800797E+00  6.28607046E+00
  10   10   10     O    8   --   8.50328191E+01  8.25421586E+00 -1.69876561E+00  6.26134516E+00
  11   11   11     O    8   --   8.72127460E+01  8.32310386E+00 -1.71582217E+00  6.29432263E+00
  12   12   12     O    8   --   7.16918649E+01  8.29177035E+00 -1.84671803E+00  6.29203546E+00
  13   13   13     O    8   --   8.42577513E+01  8.39036915E+00 -1.74608424E+00  6.30847563E+00
  14   14   14     O    8   --   7.54483195E+01  8.30036089E+00 -1.76483751E+00  6.25432964E+00
  15   15   15     K    19  --   2.62630113E+02  1.85229589E+01  2.09511817E+00  8.81196730E+00
  16   16   16     K    19  --   2.36615295E+02  1.92754022E+01  2.25370452E+00  8.83163396E+00
  17   17   17     Se   34  --   2.08220398E+02  3.39476161E+01  3.00452911E-02  5.97996568E+00
  18   18   18     Se   34  --   2.01449186E+02  3.24091443E+01  2.56218776E+00  5.57758706E+00
  19   19   19     Se   34  --   2.19700772E+02  3.35718470E+01  1.57677692E-01  5.95113847E+00
  20   20   20     Se   34  --   2.22484334E+02  3.26129469E+01  3.75928227E-01  5.92878997E+00
  21   21   21     Se   34  --   1.59976180E+02  3.22498500E+01  1.72203941E+00  5.60645017E+00
  22   22   22     Se   34  --   2.15822602E+02  3.32245525E+01  2.57213686E-02  5.99417757E+00
  23   23   23     Se   34  --   1.94557118E+02  3.75540216E+01  2.62524692E+00  5.56453952E+00
  24   24   24     Se   34  --   2.10977286E+02  3.24362125E+01  1.10418257E-01  5.95190404E+00
  25   25   25     Se   34  --   2.14630850E+02  3.62866795E+01  2.74625748E-01  5.94104714E+00
  26   26   26     Se   34  --   1.56006444E+02  3.22159331E+01  1.73284913E+00  5.61088777E+00
  27   27   27     Br   35  --   2.46112688E+02  3.46474184E+01 -5.61924813E-01  7.16415115E+00
  28   28   28     Br   35  --   2.55167072E+02  3.35497689E+01 -2.94315240E-01  7.07437711E+00
  29   29   29     Br   35  --   2.35351095E+02  4.50425506E+01 -6.21845314E-01  7.16040254E+00
  30   30   30     Br   35  --   2.33605146E+02  3.34987424E+01 -5.10868589E-01  7.05477942E+00
  31   31   31     Br   35  --   2.89056921E+02  3.37255510E+01 -2.40499347E-01  7.08206969E+00
  32   32   32     Br   35  --   2.16561752E+02  3.38502671E+01 -5.00062616E-01  7.04916469E+00
------------------------------------------------------------------------------------------------
  Sum                            5.53703514E+03  6.94537876E+02 -1.34311284E-09  1.95999999E+02
```

critic2 took 20.1 s, reading the grids included, with 16 threads (AMD EPYC).

| Element | Valence | Mean N | Hirshfeld charge (e) | Bader charge (e) |
| --- | --- | --- | --- | --- |
| K | 9 | 8.822 | +0.178 | +0.875 |
| Se | 6 | 5.811 | +0.189 | +0.652 |
| Br | 7 | 7.098 | -0.098 | -0.329 |
| N | 5 | 4.996 | +0.004 | -0.012 |
| O | 6 | 6.283 | -0.283 | -1.033 |

The nominal charges are oxidation states that were assumed with the composition, and not calculated, so they need not be this structure's. Against them the mean Bader charges are K +0.88 for +1 (88%), Se +0.65 for +4 (16%), Br -0.33 for -1 (33%), N -0.01 for -3 (0%) and O -1.03 for -2 (52%).

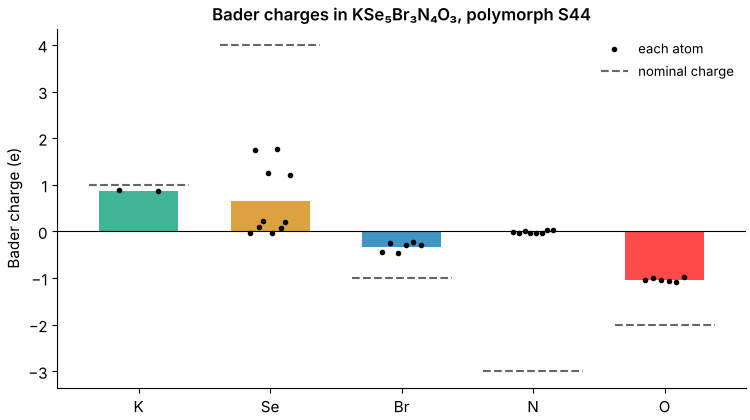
The Bader charge of each atom (dots) and each element's mean (bars), with the assumed nominal charges (dashed).

Neighbours are pairs with no third atom in the sphere that they span, and within 1.2 times either atom's nearest distance, with each distance scaled by the two covalent radii. A contact with under a fifth of the density of the densest one between the same elements is left out, as is one whose line dips twice. Along each pair's straight line the density of all electrons was interpolated, and its least value found. That lies close to the bond critical point of an unbent bond. It is low where closed shells touch, and higher where electrons are shared. Its place divides the distance into two radii.

| Pair | Distance (Å) | In the cell | Least density (e/Å³) | First radius (Å) | Second radius (Å) |
| --- | --- | --- | --- | --- | --- |
| N2–N3 | 1.097 | 1 | 4.807 | 0.55 | 0.55 |
| N5–N8 | 1.097 | 1 | 4.808 | 0.55 | 0.55 |
| N6–N7 | 1.097 | 1 | 4.810 | 0.55 | 0.55 |
| N1–N4 | 1.098 | 1 | 4.806 | 0.55 | 0.55 |
| Se5–O2 | 1.637 | 1 | 1.622 | 0.79 | 0.85 |
| Se2–O3 | 1.641 | 1 | 1.613 | 0.79 | 0.85 |
| Se7–O5 | 1.643 | 1 | 1.611 | 0.79 | 0.85 |
| Se2–O1 | 1.646 | 1 | 1.595 | 0.79 | 0.86 |
| Se7–O4 | 1.649 | 1 | 1.587 | 0.79 | 0.86 |
| Se10–O6 | 1.652 | 1 | 1.575 | 0.79 | 0.86 |
| Se8–Se9 | 2.304 | 1 | 0.746 | 1.15 | 1.15 |
| Se3–Se4 | 2.306 | 1 | 0.744 | 1.15 | 1.15 |
| Se1–Se3 | 2.317 | 1 | 0.725 | 1.16 | 1.16 |
| Se6–Se8 | 2.332 | 1 | 0.703 | 1.17 | 1.17 |
| Se5–Se6 | 2.446 | 1 | 0.616 | 1.22 | 1.22 |
| Se1–Se10 | 2.451 | 1 | 0.615 | 1.23 | 1.23 |
| Se9–Br5 | 2.361 | 1 | 0.659 | 1.13 | 1.23 |
| Se4–Br2 | 2.369 | 1 | 0.646 | 1.14 | 1.23 |
| Se5–Br4 | 2.450 | 1 | 0.579 | 1.18 | 1.27 |
| Se10–Br6 | 2.466 | 1 | 0.564 | 1.18 | 1.28 |
| Se7–Br1 | 2.559 | 1 | 0.473 | 1.23 | 1.33 |
| Se2–Br3 | 2.636 | 1 | 0.408 | 1.27 | 1.37 |
| K1–O5 | 2.611 | 1 | 0.137 | 1.33 | 1.28 |
| K2–O4 | 2.612 | 1 | 0.142 | 1.33 | 1.28 |
| K2–O5 | 2.632 | 1 | 0.134 | 1.34 | 1.29 |
| K1–O2 | 2.661 | 1 | 0.118 | 1.36 | 1.30 |
| K2–O3 | 2.670 | 1 | 0.123 | 1.36 | 1.31 |
| K1–O1 | 2.710 | 1 | 0.112 | 1.38 | 1.33 |
| K2–O2 | 2.838 | 1 | 0.087 | 1.45 | 1.39 |
| K2–O6 | 2.924 | 1 | 0.071 | 1.49 | 1.43 |
| K2–Br6 | 3.277 | 1 | 0.072 | 1.51 | 1.77 |
| K2–Br3 | 3.294 | 1 | 0.071 | 1.52 | 1.78 |
| K1–Br3 | 3.307 | 1 | 0.068 | 1.52 | 1.79 |
| K1–Br4 | 3.503 | 1 | 0.045 | 1.58 | 1.93 |
| K1–Br1 | 3.621 | 1 | 0.035 | 1.63 | 1.99 |
| K1–N2 | 3.062 | 1 | 0.052 | 1.53 | 1.53 |
| K2–N6 | 3.070 | 1 | 0.050 | 1.53 | 1.53 |
| K1–Se1 | 3.696 | 1 | 0.029 | 1.70 | 2.00 |

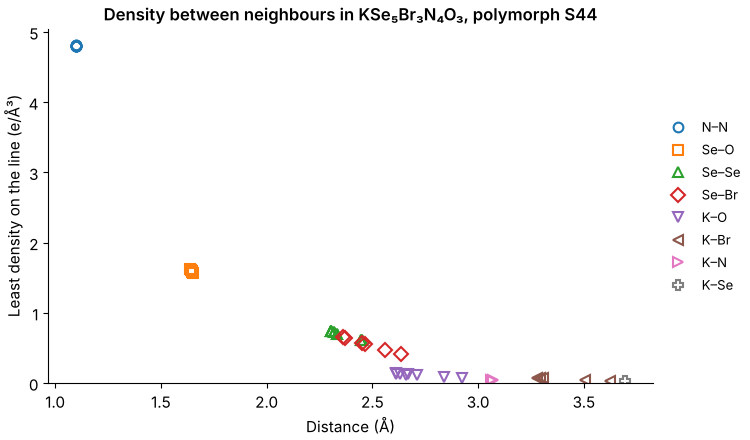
The least electron density on the straight line between each pair of neighbours, against their distance.

This is the density in e/Å³ along the densest contact of each pair of elements, against the share of the way from the first atom to the second.

| Share | N–N, 1.10 Å | Se–O, 1.64 Å | Se–Se, 2.30 Å | Se–Br, 2.36 Å | K–O, 2.61 Å | K–Br, 3.28 Å | K–N, 3.06 Å | K–Se, 3.70 Å |
| --- | --- | --- | --- | --- | --- | --- | --- | --- |
| 0.15 | 23.9 | 83.2 | 30.9 | 28.1 | 5.11 | 3.9 | 4.2 | 3.31 |
| 0.20 | 9.43 | 37.8 | 8.39 | 7.39 | 3.6 | 2.3 | 2.71 | 1.6 |
| 0.25 | 6.05 | 15 | 2.79 | 2.44 | 2.3 | 1.08 | 1.41 | 0.641 |
| 0.30 | 5.24 | 6.12 | 1.44 | 1.25 | 1.28 | 0.471 | 0.653 | 0.241 |
| 0.35 | 5.03 | 3 | 1.04 | 0.891 | 0.664 | 0.204 | 0.291 | 0.093 |
| 0.40 | 4.92 | 1.96 | 0.868 | 0.737 | 0.344 | 0.101 | 0.132 | 0.0421 |
| 0.45 | 4.84 | 1.65 | 0.776 | 0.669 | 0.195 | 0.0725 | 0.0685 | 0.0295 |
| 0.50 | 4.81 | 1.64 | 0.746 | 0.666 | 0.144 | 0.0847 | 0.0516 | 0.0354 |
| 0.55 | 4.83 | 1.79 | 0.775 | 0.73 | 0.159 | 0.132 | 0.0648 | 0.0577 |
| 0.60 | 4.91 | 2.09 | 0.865 | 0.863 | 0.241 | 0.226 | 0.111 | 0.105 |
| 0.65 | 5.03 | 2.55 | 1.04 | 1.08 | 0.416 | 0.393 | 0.213 | 0.196 |
| 0.70 | 5.23 | 3.22 | 1.44 | 1.44 | 0.768 | 0.679 | 0.419 | 0.364 |
| 0.75 | 6.04 | 4.11 | 2.79 | 2.43 | 1.46 | 1.13 | 0.845 | 0.662 |
| 0.80 | 9.43 | 5.18 | 8.39 | 6.72 | 2.74 | 1.92 | 1.66 | 1.21 |
| 0.85 | 23.9 | 7.16 | 30.9 | 26.9 | 4.85 | 5.62 | 3.02 | 3.42 |

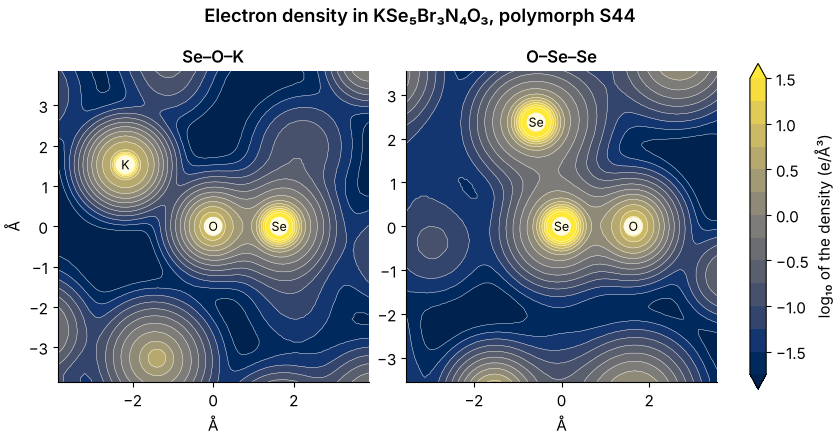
The density of all electrons in planes through Se–O–K and O–Se–Se, with contours a quarter of a decade apart. Atoms within 0.35 Å of a plane are labelled.

The electron localisation function, ELF, is near 1 where electrons pair, 0.5 in a uniform gas, and near 0 between closed shells. It was found from the smooth valence orbitals on a grid of 40×64×80 points, so it is only qualitative near a nucleus, and means nothing inside the cores. These are its values along the same lines.

| Share | N–N | Se–O | Se–Se | Se–Br | K–O | K–Br | K–N | K–Se |
| --- | --- | --- | --- | --- | --- | --- | --- | --- |
| 0.25 | 0.51 | 0.56 | 0.69 | 0.64 | 0.87 | 0.85 | 0.87 | 0.82 |
| 0.30 | 0.64 | 0.62 | 0.75 | 0.69 | 0.86 | 0.74 | 0.82 | 0.63 |
| 0.35 | 0.75 | 0.67 | 0.78 | 0.71 | 0.73 | 0.37 | 0.65 | 0.21 |
| 0.40 | 0.83 | 0.71 | 0.78 | 0.72 | 0.44 | 0.07 | 0.25 | 0.02 |
| 0.45 | 0.86 | 0.73 | 0.77 | 0.71 | 0.13 | 0.03 | 0.03 | 0.01 |
| 0.50 | 0.87 | 0.75 | 0.77 | 0.72 | 0.02 | 0.10 | 0.02 | 0.04 |
| 0.55 | 0.86 | 0.76 | 0.77 | 0.74 | 0.09 | 0.49 | 0.05 | 0.29 |
| 0.60 | 0.83 | 0.77 | 0.78 | 0.76 | 0.35 | 0.79 | 0.49 | 0.66 |
| 0.65 | 0.77 | 0.76 | 0.77 | 0.76 | 0.67 | 0.88 | 0.89 | 0.81 |
| 0.70 | 0.66 | 0.72 | 0.74 | 0.73 | 0.83 | 0.91 | 0.95 | 0.88 |
| 0.75 | 0.50 | 0.63 | 0.69 | 0.68 | 0.87 | 0.91 | 0.97 | 0.91 |

| Pair | Mean ELF where the density is least |
| --- | --- |
| N–N | 0.87 |
| Se–O | 0.75 |
| Se–Se | 0.77 |
| Se–Br | 0.65 |
| K–O | 0.03 |
| K–Br | 0.02 |
| K–N | 0.02 |
| K–Se | 0.01 |

Its maxima above 0.6 that lie over 0.45 Å from every nucleus mark bonding pairs, lone pairs, or the closed outer shell of an anion or a cation. One this close to a heavy atom can lie inside its core. In a void with almost no density the function is unreliable. Those over 0.5 Å beyond the nearest atom's covalent radius aren't listed. This is the highest beside each site.

| Nearest site | ELF | Fractional position | Distance (Å) | Next nearest | Its distance (Å) |
| --- | --- | --- | --- | --- | --- |
| Se7 | 0.98 | 0.925 0.922 0.462 | 0.85 | O4 | 2.19 |
| Se2 | 0.98 | 0.375 0.484 0.488 | 0.84 | O1 | 2.18 |
| Se10 | 0.97 | 0.975 0.609 0.700 | 0.76 | O6 | 2.20 |
| Se5 | 0.97 | 0.725 0.906 0.775 | 0.79 | O2 | 2.13 |
| Se4 | 0.97 | 0.550 0.438 0.925 | 0.91 | Se3 | 2.69 |
| N1 | 0.97 | 0.825 0.047 0.262 | 0.74 | N4 | 1.84 |
| N3 | 0.97 | 0.100 0.438 0.275 | 0.71 | N2 | 1.81 |
| N7 | 0.97 | 0.500 0.938 0.250 | 0.79 | N6 | 1.88 |
| N2 | 0.97 | 0.100 0.297 0.462 | 0.71 | N3 | 1.80 |
| N4 | 0.97 | 0.100 0.172 0.262 | 0.69 | N1 | 1.79 |
| N5 | 0.97 | 0.500 0.594 0.338 | 0.71 | N8 | 1.80 |
| N6 | 0.97 | 0.525 0.875 0.450 | 0.69 | N7 | 1.78 |
| Se9 | 0.97 | 0.900 0.000 0.062 | 0.89 | Se8 | 2.58 |
| N8 | 0.96 | 0.700 0.484 0.200 | 0.62 | N5 | 1.72 |
| Se8 | 0.96 | 0.300 0.000 0.112 | 0.89 | Se9 | 2.69 |
| Se3 | 0.96 | 0.925 0.328 0.062 | 0.90 | Se1 | 2.61 |
| Se1 | 0.95 | 0.225 0.359 0.875 | 0.97 | Se3 | 2.74 |
| Se6 | 0.95 | 0.525 0.766 0.988 | 0.91 | Se5 | 2.66 |
| Br5 | 0.93 | 0.100 0.672 0.162 | 0.85 | Se9 | 2.68 |
| Br2 | 0.92 | 0.425 0.297 0.162 | 0.79 | Se4 | 2.64 |
| Br6 | 0.92 | 0.150 0.656 0.900 | 0.84 | Se10 | 2.74 |
| Br4 | 0.92 | 0.575 0.188 0.862 | 0.85 | Se5 | 2.73 |
| Br1 | 0.91 | 0.575 0.188 0.425 | 0.85 | Se7 | 2.85 |
| Br3 | 0.91 | 0.775 0.531 0.525 | 0.86 | Se2 | 2.88 |
| O1 | 0.89 | 0.300 0.359 0.650 | 0.55 | Se2 | 1.90 |
| O3 | 0.89 | 0.250 0.719 0.500 | 0.63 | Se2 | 1.93 |
| O5 | 0.89 | 0.125 0.031 0.525 | 0.62 | Se7 | 1.92 |
| O2 | 0.88 | 0.325 0.000 0.800 | 0.56 | Se5 | 1.93 |
| O4 | 0.88 | 0.725 0.844 0.612 | 0.56 | Se7 | 1.94 |
| O6 | 0.88 | 0.675 0.609 0.850 | 0.63 | Se10 | 2.00 |
| K1 | 0.88 | 0.200 0.156 0.625 | 0.69 | O5 | 2.34 |
| K2 | 0.88 | 0.450 0.844 0.588 | 0.67 | O4 | 2.44 |

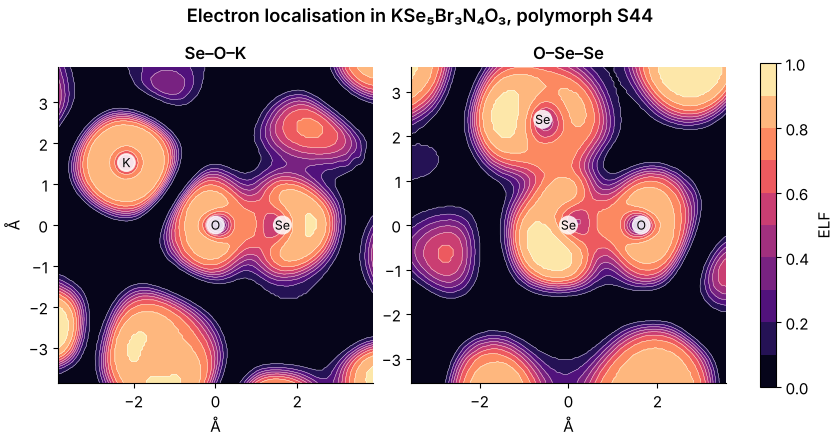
The electron localisation function of the valence electrons in planes through Se–O–K and O–Se–Se. Atoms within 0.35 Å of a plane are labelled, and values inside their cores mean nothing. Any specks or ragged edges where the density is low are numerical noise.

VASP averages an electron's electrostatic energy in the smooth density over a small sphere round each nucleus. Between atoms of one element, a lower energy tends to bind the core electrons more tightly. It isn't a core level, which also feels exchange and correlation, and the true shape of the atom's own shells inside its sphere. So calculated core levels can split by more or less. These are VASP's values in eV, with the atoms in order of atomic number.

```
 average (electrostatic) potential at core
       1-127.9879       2-128.2037       3-128.1559       4-127.9718       5-128.0885
       6-128.1351       7-128.1055       8-128.0957       9-123.6889      10-124.0126
      11-123.5912      12-123.4368      13-123.3689      14-124.0723      15 -84.6914
      16 -84.3331      17 -62.4078      18 -64.5599      19 -62.6135      20 -62.6150
      21 -64.6714      22 -62.3568      23 -64.4047      24 -62.6693      25 -62.7233
      26 -64.6210      27 -69.0792      28 -69.7575      29 -69.2951      30 -69.9007
      31 -69.8083      32 -69.9519
```

| Site | Energy at the core (eV) | Below the element's mean (eV) | Madelung potential of the Bader charges (V) | Of the nominal charges (V) |
| --- | --- | --- | --- | --- |
| K1 | -84.691 | +0.18 | -7.79 | -12.75 |
| K2 | -84.333 | -0.18 | -8.39 | -14.85 |
| Se1 | -62.408 | -0.96 | +0.61 | +31.39 |
| Se2 | -64.560 | +1.20 | -16.96 | -59.78 |
| Se3 | -62.614 | -0.75 | -0.59 | +18.11 |
| Se4 | -62.615 | -0.75 | -2.49 | +16.21 |
| Se5 | -64.671 | +1.31 | -12.47 | +7.79 |
| Se6 | -62.357 | -1.01 | +1.10 | +24.56 |
| Se7 | -64.405 | +1.04 | -18.05 | -68.23 |
| Se8 | -62.669 | -0.69 | -0.36 | +16.72 |
| Se9 | -62.723 | -0.64 | -1.53 | +12.72 |
| Se10 | -64.621 | +1.26 | -12.11 | +3.34 |
| Br1 | -69.079 | -0.55 | +4.23 | -30.14 |
| Br2 | -69.757 | +0.13 | +1.44 | +16.85 |
| Br3 | -69.295 | -0.34 | +4.40 | -3.52 |
| Br4 | -69.901 | +0.27 | +2.58 | +49.33 |
| Br5 | -69.808 | +0.18 | +1.63 | -1.27 |
| Br6 | -69.952 | +0.32 | +2.38 | +51.59 |
| N1 | -127.988 | -0.11 | +0.38 | -36.56 |
| N2 | -128.204 | +0.11 | +0.65 | -53.52 |
| N3 | -128.156 | +0.06 | -0.29 | -54.51 |
| N4 | -127.972 | -0.12 | +0.43 | -39.67 |
| N5 | -128.089 | 0.00 | +0.95 | -44.40 |
| N6 | -128.135 | +0.04 | +0.90 | -48.75 |
| N7 | -128.106 | +0.01 | -0.24 | -45.63 |
| N8 | -128.096 | 0.00 | -0.38 | -33.14 |
| O1 | -123.689 | -0.01 | +12.35 | +32.36 |
| O2 | -124.013 | +0.32 | +10.02 | +54.74 |
| O3 | -123.591 | -0.10 | +12.86 | +5.84 |
| O4 | -123.437 | -0.26 | +12.49 | +23.38 |
| O5 | -123.369 | -0.33 | +12.46 | +1.54 |
| O6 | -124.072 | +0.38 | +9.98 | +70.70 |

The Madelung potentials are Ewald sums over point charges at the other nuclei. A higher one binds electrons more tightly, but it leaves out the atom's own charge and the shapes of its neighbours, so it need not follow small shifts. Their energy, E = ½ Σ qV, is -2.90 eV per atom with the Bader charges and 9.25 with the nominal ones.
